# Absorption with the atoms in motion: Th4Sc2Pd2O13, polymorph F3

The nominal charges in Th4Sc2Pd2O13 are Th +4, Sc +3, Pd +2 and O -2.

## Absorption with the atoms in motion, of Th4Sc2Pd2O13 in polymorph F3

Structure: F3-1 (C2), 21 atoms; these results are for that ordering alone

Displacing a supercell's atoms lets light drive transitions that the static crystal forbids, by momentum or by symmetry, and it shifts and smears the allowed ones. So the independent-particle spectrum of the main supercell of 147 atoms, from the calculation of the gap against temperature, is compared at rest and as displaced for 300 K. Each is VASP's, in r²SCAN+rVV10 at the held density, on a 2×3×3 mesh of 9 distinct wave vectors, with Gaussians of 0.1 eV. It is used up to 5.11 eV, within which the empty bands cover every transition. The density comes from one wave vector and the mesh need not have the crystal's symmetry, so directions that should be alike can differ a little.

### At rest

The least gap on the mesh is 2.3592 eV. VASP printed these diagonal components:

```
  frequency dependent IMAGINARY DIELECTRIC FUNCTION (independent particle, no local field effects) density-density
     E(ev)      X         Y         Z
    1.500000    0.000000    0.000000    0.000000
    1.600000    0.000000    0.000000    0.000000
    1.700000    0.000000    0.000000    0.000000
    1.800000    0.000000    0.000000    0.000000
    1.900000    0.000000    0.000000    0.000000
    2.000000    0.000000    0.000000    0.000000
    2.100000    0.000018    0.000000    0.000000
    2.200000    0.003465    0.000003    0.000077
    2.300000    0.101102    0.000307    0.002319
    2.400000    0.527523    0.011996    0.014178
    2.500000    0.996722    0.145209    0.046879
    2.600000    1.309889    0.448245    0.093019
    2.700000    1.547001    0.615535    0.189811
    2.800000    2.963276    0.833756    0.576146
    2.900000    4.334498    0.645858    0.858381
    3.000000    5.931682    0.538227    1.043844
    3.100000    5.770199    0.794999    1.337728
    3.200000    4.095254    0.780150    1.312838
    3.300000    3.361807    0.681340    0.955716
    3.400000    2.168413    0.895973    0.845000
    3.500000    1.280097    0.742409    0.800699
    3.600000    1.411899    0.476396    0.773830
    3.700000    2.308028    0.509173    0.895114
    3.800000    2.727781    0.581068    0.904905
    3.900000    2.393204    0.776109    0.846881
    4.000000    2.682895    1.142532    1.146117
    4.100000    2.685722    1.514506    1.669153
    4.200000    2.714541    1.870837    1.977827
    4.300000    3.607546    2.243304    2.450960
    4.400000    3.658452    2.683838    3.164694
    4.500000    3.613368    3.172490    4.081728
    4.600000    3.813113    3.415020    4.206230
    4.700000    3.968831    3.662818    3.978683
    4.800000    4.072927    3.423172    3.961881
    4.900000    4.085808    3.389511    4.594304
    5.000000    4.114907    3.456267    4.900751
    5.100000    4.179088    3.119580    4.138155
```

### At 300 K, pattern 1, forward

The least gap on the mesh is 1.9662 eV. VASP printed these diagonal components:

```
  frequency dependent IMAGINARY DIELECTRIC FUNCTION (independent particle, no local field effects) density-density
     E(ev)      X         Y         Z
    1.500000    0.000000    0.000000    0.000000
    1.600000    0.000000    0.000000    0.000000
    1.700000    0.000097    0.000013    0.000014
    1.800000    0.009300    0.001280    0.001415
    1.900000    0.128244    0.018507    0.020148
    2.000000    0.301337    0.045638    0.046679
    2.100000    0.425705    0.063989    0.042354
    2.200000    0.820403    0.138761    0.055321
    2.300000    1.098933    0.286101    0.106283
    2.400000    1.700618    0.527620    0.239077
    2.500000    2.740871    0.600949    0.409388
    2.600000    3.866322    0.669274    0.670711
    2.700000    4.370962    0.712754    0.884732
    2.800000    4.321230    0.721878    1.036102
    2.900000    4.024819    0.749119    1.181271
    3.000000    3.735608    0.744572    1.143136
    3.100000    3.323661    0.765535    1.146495
    3.200000    2.828946    0.797756    1.093607
    3.300000    2.569987    0.747992    1.042315
    3.400000    2.588044    0.742974    1.110212
    3.500000    2.564056    0.707172    1.150795
    3.600000    2.344992    0.775817    1.130633
    3.700000    2.173597    0.899097    1.162696
    3.800000    2.323844    0.977901    1.271479
    3.900000    2.652221    1.123569    1.489257
    4.000000    2.728518    1.340180    1.703120
    4.100000    2.942933    1.609386    1.851261
    4.200000    3.250320    1.965693    2.158441
    4.300000    3.496664    2.388741    2.545532
    4.400000    3.714423    2.836499    2.936171
    4.500000    3.762903    3.265942    3.253754
    4.600000    3.770966    3.509232    3.525023
    4.700000    3.846248    3.509246    3.926312
    4.800000    3.841863    3.383756    4.256097
    4.900000    3.837074    3.253599    4.490679
    5.000000    3.842357    3.106214    4.462322
    5.100000    3.842037    2.997052    4.302661
```

### At 300 K, pattern 1, reversed

The least gap on the mesh is 2.1922 eV. VASP printed these diagonal components:

```
  frequency dependent IMAGINARY DIELECTRIC FUNCTION (independent particle, no local field effects) density-density
     E(ev)      X         Y         Z
    1.500000    0.000000    0.000000    0.000000
    1.600000    0.000000    0.000000    0.000000
    1.700000    0.000000    0.000000    0.000000
    1.800000    0.000000    0.000000    0.000000
    1.900000    0.000006    0.000000    0.000000
    2.000000    0.001005    0.000047    0.000023
    2.100000    0.026742    0.001301    0.000666
    2.200000    0.183954    0.009609    0.005981
    2.300000    0.584547    0.052494    0.024985
    2.400000    1.186467    0.186838    0.091169
    2.500000    1.700761    0.321205    0.255328
    2.600000    1.884480    0.400219    0.372140
    2.700000    2.319926    0.506394    0.390948
    2.800000    2.869739    0.641904    0.488869
    2.900000    3.534609    0.665589    0.677249
    3.000000    3.987416    0.701409    0.846744
    3.100000    3.778036    0.662664    0.987726
    3.200000    2.984213    0.601450    0.915646
    3.300000    2.519752    0.616693    0.890448
    3.400000    2.531613    0.686300    0.853591
    3.500000    2.643481    0.731221    0.837101
    3.600000    2.530961    0.684367    0.836228
    3.700000    2.440714    0.745141    0.920425
    3.800000    2.487609    0.883533    1.047998
    3.900000    2.625251    1.092234    1.157514
    4.000000    2.664624    1.423569    1.338619
    4.100000    2.838824    1.657570    1.594568
    4.200000    3.111918    1.851573    2.010493
    4.300000    3.304191    2.188059    2.521736
    4.400000    3.574904    2.656261    2.966387
    4.500000    3.855106    3.001323    3.358144
    4.600000    3.840262    3.200479    3.810831
    4.700000    3.741561    3.235821    4.239516
    4.800000    3.803564    3.166773    4.509513
    4.900000    3.936628    3.196858    4.523579
    5.000000    3.996386    3.175505    4.420445
    5.100000    4.031649    3.189062    4.334302
```

### At 300 K, pattern 2, forward

The least gap on the mesh is 1.9318 eV. VASP printed these diagonal components:

```
  frequency dependent IMAGINARY DIELECTRIC FUNCTION (independent particle, no local field effects) density-density
     E(ev)      X         Y         Z
    1.500000    0.000000    0.000000    0.000000
    1.600000    0.000000    0.000000    0.000000
    1.700000    0.000164    0.000001    0.000007
    1.800000    0.007794    0.000108    0.000317
    1.900000    0.060350    0.003016    0.002995
    2.000000    0.148731    0.026522    0.012988
    2.100000    0.274751    0.066992    0.029111
    2.200000    0.425627    0.086878    0.046679
    2.300000    0.759163    0.169599    0.082860
    2.400000    1.146421    0.351571    0.133173
    2.500000    1.572771    0.537110    0.211695
    2.600000    2.159905    0.537446    0.371103
    2.700000    3.047350    0.499790    0.626915
    2.800000    3.727828    0.562814    0.851457
    2.900000    3.803185    0.660401    0.996629
    3.000000    3.722483    0.732342    1.009201
    3.100000    3.589798    0.743365    0.943727
    3.200000    3.275669    0.822462    0.913189
    3.300000    2.881751    0.783233    0.945622
    3.400000    2.237850    0.703256    0.951066
    3.500000    2.003223    0.723625    0.940392
    3.600000    2.118655    0.816480    0.965502
    3.700000    2.238264    0.897508    1.038058
    3.800000    2.412463    0.996097    1.244952
    3.900000    2.825238    1.163635    1.445580
    4.000000    2.888860    1.415684    1.618690
    4.100000    2.966541    1.705188    1.864278
    4.200000    3.198515    2.088224    2.165353
    4.300000    3.445346    2.499821    2.613766
    4.400000    3.617274    2.883897    3.088168
    4.500000    3.744355    3.227077    3.291288
    4.600000    3.839611    3.331428    3.577766
    4.700000    3.815627    3.418367    4.008422
    4.800000    3.774207    3.463540    4.481439
    4.900000    3.833423    3.408887    4.611740
    5.000000    3.894901    3.283848    4.444830
    5.100000    4.004414    3.101013    4.255974
```

### At 300 K, pattern 2, reversed

The least gap on the mesh is 1.8181 eV. VASP printed these diagonal components:

```
  frequency dependent IMAGINARY DIELECTRIC FUNCTION (independent particle, no local field effects) density-density
     E(ev)      X         Y         Z
    1.500000    0.000004    0.000000    0.000000
    1.600000    0.000904    0.000103    0.000088
    1.700000    0.031856    0.003683    0.003086
    1.800000    0.181048    0.021655    0.017136
    1.900000    0.229707    0.034344    0.019313
    2.000000    0.195542    0.076998    0.010572
    2.100000    0.248506    0.115641    0.026253
    2.200000    0.377546    0.122489    0.066033
    2.300000    0.763607    0.188706    0.094396
    2.400000    1.153679    0.234033    0.120464
    2.500000    1.742791    0.324645    0.210019
    2.600000    2.315362    0.448635    0.406037
    2.700000    2.773926    0.564155    0.580838
    2.800000    3.432565    0.582062    0.722424
    2.900000    4.671529    0.645114    0.979727
    3.000000    5.152986    0.650124    1.059057
    3.100000    4.441785    0.690689    0.974360
    3.200000    3.370627    0.714250    0.899351
    3.300000    2.787469    0.727680    0.850758
    3.400000    2.264488    0.716014    0.897785
    3.500000    2.138345    0.702139    0.942504
    3.600000    2.183276    0.702121    0.970752
    3.700000    2.306875    0.741317    1.015565
    3.800000    2.593852    0.835061    1.137719
    3.900000    2.609164    0.994520    1.305753
    4.000000    2.670807    1.256869    1.500561
    4.100000    2.820519    1.611555    1.798652
    4.200000    3.039082    1.879269    2.116703
    4.300000    3.196818    2.115050    2.469387
    4.400000    3.424243    2.539102    2.857548
    4.500000    3.557386    2.904155    3.155580
    4.600000    3.606228    3.007795    3.414471
    4.700000    3.769116    3.134865    3.822130
    4.800000    3.868247    3.322815    4.406926
    4.900000    3.967608    3.406950    4.955290
    5.000000    4.083161    3.270715    4.746930
    5.100000    4.177890    3.057963    4.361862
```

### The onset and the weight

VASP's data file has the same curves more finely. Averaged over the three directions, over steps of 0.02 eV, and over each pair of arrangements, they are:

```
E (eV), at rest, pattern 1, pattern 2
1.58 0.0000 0.0000 0.0001
1.60 0.0000 0.0000 0.0002
1.62 0.0000 0.0000 0.0004
1.64 0.0000 0.0000 0.0010
1.66 0.0000 0.0000 0.0020
1.68 0.0000 0.0000 0.0038
1.70 0.0000 0.0000 0.0066
1.72 0.0000 0.0001 0.0106
1.74 0.0000 0.0002 0.0161
1.76 0.0000 0.0004 0.0229
1.78 0.0000 0.0010 0.0304
1.80 0.0000 0.0021 0.0380
1.82 0.0000 0.0040 0.0448
1.84 0.0000 0.0073 0.0504
1.86 0.0000 0.0123 0.0543
1.88 0.0000 0.0192 0.0568
1.90 0.0000 0.0279 0.0583
1.92 0.0000 0.0376 0.0597
1.94 0.0000 0.0472 0.0618
1.96 0.0000 0.0556 0.0655
1.98 0.0000 0.0618 0.0711
2.00 0.0000 0.0657 0.0787
2.02 0.0000 0.0680 0.0878
2.04 0.0000 0.0703 0.0977
2.06 0.0000 0.0743 0.1079
2.08 0.0000 0.0819 0.1176
2.10 0.0000 0.0937 0.1269
2.12 0.0000 0.1101 0.1359
2.14 0.0001 0.1302 0.1455
2.16 0.0002 0.1529 0.1567
2.18 0.0005 0.1772 0.1704
2.20 0.0012 0.2024 0.1878
2.22 0.0028 0.2283 0.2098
2.24 0.0058 0.2555 0.2369
2.26 0.0114 0.2854 0.2689
2.28 0.0207 0.3195 0.3049
2.30 0.0349 0.3593 0.3431
2.32 0.0550 0.4061 0.3813
2.34 0.0811 0.4600 0.4182
2.36 0.1124 0.5206 0.4532
2.38 0.1475 0.5863 0.4876
2.40 0.1846 0.6554 0.5235
2.42 0.2228 0.7260 0.5632
2.44 0.2620 0.7969 0.6080
2.46 0.3032 0.8671 0.6579
2.48 0.3478 0.9365 0.7114
2.50 0.3965 1.0047 0.7665
2.52 0.4481 1.0713 0.8215
2.54 0.4997 1.1358 0.8756
2.56 0.5471 1.1975 0.9293
2.58 0.5867 1.2557 0.9836
2.60 0.6165 1.3103 1.0399
2.62 0.6383 1.3614 1.0990
2.64 0.6574 1.4090 1.1608
2.66 0.6823 1.4532 1.2240
2.68 0.7223 1.4938 1.2872
2.70 0.7859 1.5307 1.3487
2.72 0.8782 1.5644 1.4079
2.74 0.9991 1.5953 1.4656
2.76 1.1434 1.6243 1.5234
2.78 1.3004 1.6524 1.5833
2.80 1.4568 1.6799 1.6468
2.82 1.5993 1.7072 1.7136
2.84 1.7182 1.7340 1.7818
2.86 1.8108 1.7598 1.8480
2.88 1.8827 1.7838 1.9081
2.90 1.9468 1.8052 1.9587
2.92 2.0185 1.8236 1.9980
2.94 2.1110 1.8384 2.0259
2.96 2.2287 1.8495 2.0438
2.98 2.3651 1.8566 2.0529
3.00 2.5033 1.8595 2.0538
3.02 2.6217 1.8574 2.0454
3.04 2.7005 1.8492 2.0260
3.06 2.7276 1.8337 1.9940
3.08 2.7022 1.8097 1.9501
3.10 2.6324 1.7768 1.8970
3.12 2.5319 1.7357 1.8402
3.14 2.4150 1.6881 1.7855
3.16 2.2930 1.6370 1.7375
3.18 2.1741 1.5857 1.6982
3.20 2.0635 1.5373 1.6662
3.22 1.9640 1.4941 1.6378
3.24 1.8766 1.4579 1.6089
3.26 1.8002 1.4298 1.5763
3.28 1.7315 1.4099 1.5384
3.30 1.6662 1.3983 1.4959
3.32 1.6002 1.3940 1.4508
3.34 1.5307 1.3957 1.4057
3.36 1.4573 1.4015 1.3634
3.38 1.3809 1.4098 1.3262
3.40 1.3031 1.4188 1.2955
3.42 1.2257 1.4274 1.2720
3.44 1.1497 1.4346 1.2556
3.46 1.0758 1.4395 1.2456
3.48 1.0055 1.4411 1.2414
3.50 0.9417 1.4387 1.2420
3.52 0.8891 1.4320 1.2467
3.54 0.8533 1.4215 1.2550
3.56 0.8396 1.4086 1.2659
3.58 0.8515 1.3954 1.2788
3.60 0.8887 1.3841 1.2928
3.62 0.9471 1.3763 1.3075
3.64 1.0192 1.3731 1.3225
3.66 1.0963 1.3747 1.3379
3.68 1.1705 1.3807 1.3544
3.70 1.2368 1.3905 1.3732
3.72 1.2930 1.4039 1.3956
3.74 1.3387 1.4210 1.4231
3.76 1.3733 1.4423 1.4563
3.78 1.3956 1.4683 1.4948
3.80 1.4037 1.4990 1.5368
3.82 1.3972 1.5340 1.5796
3.84 1.3794 1.5721 1.6208
3.86 1.3573 1.6117 1.6586
3.88 1.3409 1.6513 1.6926
3.90 1.3402 1.6899 1.7239
3.92 1.3623 1.7269 1.7542
3.94 1.4097 1.7625 1.7851
3.96 1.4796 1.7971 1.8181
3.98 1.5652 1.8315 1.8537
4.00 1.6569 1.8665 1.8921
4.02 1.7454 1.9031 1.9334
4.04 1.8223 1.9422 1.9775
4.06 1.8829 1.9847 2.0247
4.08 1.9263 2.0314 2.0749
4.10 1.9560 2.0827 2.1279
4.12 1.9795 2.1384 2.1833
4.14 2.0062 2.1980 2.2404
4.16 2.0457 2.2605 2.2983
4.18 2.1057 2.3253 2.3564
4.20 2.1891 2.3915 2.4145
4.22 2.2941 2.4588 2.4730
4.24 2.4138 2.5272 2.5325
4.26 2.5384 2.5969 2.5936
4.28 2.6583 2.6681 2.6572
4.30 2.7663 2.7409 2.7235
4.32 2.8600 2.8153 2.7922
4.34 2.9414 2.8907 2.8624
4.36 3.0159 2.9663 2.9329
4.38 3.0902 3.0411 3.0021
4.40 3.1695 3.1139 3.0681
4.42 3.2563 3.1836 3.1294
4.44 3.3497 3.2491 3.1848
4.46 3.4457 3.3099 3.2337
4.48 3.5384 3.3655 3.2762
4.50 3.6216 3.4159 3.3130
4.52 3.6901 3.4614 3.3454
4.54 3.7413 3.5027 3.3749
4.56 3.7759 3.5406 3.4033
4.58 3.7974 3.5759 3.4322
4.60 3.8113 3.6094 3.4631
4.62 3.8228 3.6414 3.4968
4.64 3.8354 3.6719 3.5338
4.66 3.8493 3.7005 3.5740
4.68 3.8620 3.7266 3.6169
4.70 3.8695 3.7496 3.6615
4.72 3.8686 3.7694 3.7070
4.74 3.8585 3.7862 3.7527
4.76 3.8426 3.8008 3.7980
4.78 3.8273 3.8141 3.8426
4.80 3.8203 3.8269 3.8860
4.82 3.8281 3.8395 3.9271
4.84 3.8544 3.8513 3.9641
4.86 3.8988 3.8616 3.9949
4.88 3.9573 3.8691 4.0174
4.90 4.0231 3.8728 4.0300
4.92 4.0873 3.8721 4.0319
4.94 4.1403 3.8670 4.0237
4.96 4.1732 3.8581 4.0065
4.98 4.1792 3.8466 3.9825
5.00 4.1556 3.8339 3.9539
5.02 4.1042 3.8211 3.9235
5.04 4.0326 3.8094 3.8936
5.06 3.9520 3.7992 3.8664
5.08 3.8753 3.7905 3.8439
```

Each is summed from zero, a row standing for 0.01 eV on either side, and the table gives the photon energy by which the area reaches each value. Areas are used since the mesh leaves spikes in the curve itself.

| Area under ε₂ from zero (eV) | Reached at rest by (eV) | At 300 K, pattern 1 (eV) | At 300 K, pattern 2 (eV) | Shift (meV) |
| --- | --- | --- | --- | --- |
| 0.01 | 2.393 | 2.055 | 1.944 | −393 ± 56 |
| 0.03 | 2.473 | 2.210 | 2.143 | −296 ± 34 |
| 0.1 | 2.613 | 2.392 | 2.383 | −226 ± 4 |
| 0.3 | 2.821 | 2.597 | 2.634 | −206 ± 18 |
| 1 | 3.128 | 3.018 | 3.042 | −98 ± 12 |
| 3 | 4.351 | 4.231 | 4.244 | −114 ± 6 |

The area in each window, in eV, shows how the motion changes the absorption there.

| Window (eV) | At rest | At 300 K |
| --- | --- | --- |
| 1.5 to 2.0 | 0.0000 | 0.0100 ± 0.0038 |
| 2.0 to 2.5 | 0.0398 | 0.1702 ± 0.0117 |
| 2.5 to 3.0 | 0.6219 | 0.7606 ± 0.0179 |
| 3.0 to 3.5 | 0.9470 | 0.7891 ± 0.0109 |
| 3.5 to 4.0 | 0.6105 | 0.7540 ± 0.0061 |
| 4.0 to 4.5 | 1.2727 | 1.2952 ± 0.0013 |
| 4.5 to 5.0 | 1.9461 | 1.8704 ± 0.0004 |

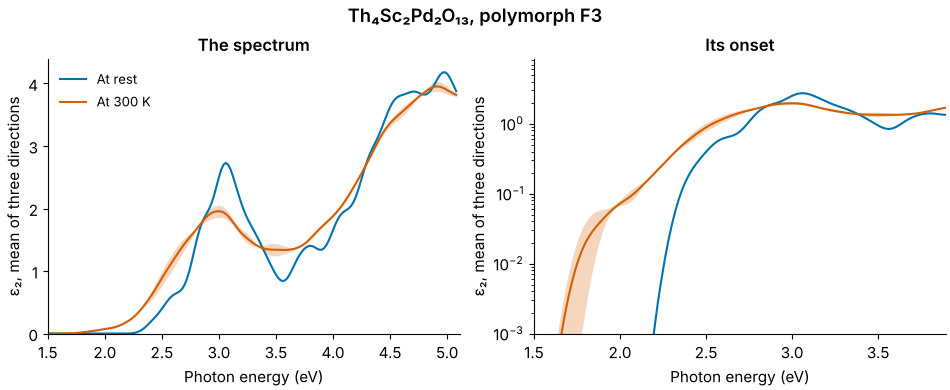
The imaginary part of the permittivity in a supercell of 147 atoms, at rest and displaced as at 300 K, on a linear and a logarithmic scale. The shading spans the two pairs of arrangements. Both curves have the same Gaussian smearing of 0.1 eV.

### Limits

The mesh's least gap at rest is 2.36 eV, against 2.34 eV at the wave vectors where the gap's shift is followed. A mesh this coarse can leave false peaks in either curve, and no finer one was tried.

The smallest areas can follow the smearing's tail and each arrangement's outermost levels, whose least gaps on the mesh are 1.97, 2.19, 1.93 and 1.82 eV. Those depend on the supercell's size, so these shifts aren't the gap's.

Electrons and holes don't interact, the gap is that of r²SCAN+rVV10, and spin–orbit coupling, thermal expansion and polar waves longer than the supercell are left out.

The bars are half the difference between two pairs of arrangements, and at least one in the last digit. They cover sampling alone, and two pairs can agree by chance.

The displacements are those of PET-MAD's harmonic phonons, and DFT's restoring work on them is 1.12 times the harmonic one.

### Wall time and hardware

VASP, r²SCAN+rVV10, self-consistent density and optical spectrum of a supercell of 147 atoms: a median of 122 min of wall time each (104 to 338 over 5 runs, to the nearest minute), on 60 virtual x86-64 CPUs of shared hosts, with one rank on each or on every other one
